# Inelastic neutron scattering: Mg5Zn4O2F14, polymorph F1

The nominal charges in Mg5Zn4O2F14 are Mg +2, Zn +2, O -2 and F -1.

The phonons here are calculated in the learned interatomic potential that was used for the structure search.

A neutron that creates a phonon loses that phonon's energy, so the scattering at each momentum transfer Q maps the spectrum. For one mode of angular frequency ω and eigenvector e, the strength is |Σ b·exp(−Q·U·Q/2)·(Q·e)/√m|²·(n + 1)·ħ/(2ω). Σ runs over the primitive cell's N atoms, b is the natural element's coherent scattering length in pymatgen's table, U the atom's mean square displacement, m its mass and n the mode's occupation. The dynamical matrix is taken at Q with the atoms' positions in its phases, so e already holds the phase factor through which the atoms interfere. S(Q, E) is the sum of the strengths in an energy bin, averaged over the directions of Q, and divided by N and by the bin's width. Modes under 0.1 THz are left out.

Polymorph F1's values are those of ordering F1-1 (Cm, 25 atoms) alone. It stands for 99% of the weight at 300 K, which is its own and that of any other orderings that weren't calculated and are assigned to it. It is periodic, so disorder among the sites isn't included.

## Polymorph F1

The phonons are the learned potential's, from a supercell of 2925 atoms. In each of 40 shells of Q, 0.25 1/Å thick, 100 vectors were drawn at random. The table gives S(Q, E) in thousandths of fm² per meV and atom, averaged over ranges of Q in 1/Å. Empty rows are skipped. Below the optical modes the scattering comes from few of the vectors, and is the least sure. Warming fills the low modes, but its thermal factor also weakens every one-phonon line, so the warm spectrum can lie under the cold one at high energies.

| Energy (meV) | 20 K, Q 0 to 2 | 20 K, Q 2 to 4 | 20 K, Q 4 to 6 | 20 K, Q 6 to 8 | 20 K, Q 8 to 10 | 300 K, Q 2 to 10 |
| --- | --- | --- | --- | --- | --- | --- |
| 0.0 to 2.0 | 0.1 | 1.2 | 7.9 | 4.1 | 16.3 | 59.7 |
| 2.0 to 4.1 | 0.1 | 3.7 | 7.7 | 12.5 | 9.7 | 48.9 |
| 4.1 to 6.1 | 0.1 | 5.0 | 10.8 | 20.7 | 27.1 | 63.5 |
| 6.1 to 8.2 | 0.4 | 9.5 | 20.0 | 51.1 | 62.8 | 107.1 |
| 8.2 to 10.2 | 0.5 | 12.4 | 23.1 | 59.8 | 76.6 | 105.0 |
| 10.2 to 12.3 | 0.8 | 18.4 | 41.5 | 86.4 | 105.4 | 130.9 |
| 12.3 to 14.3 | 0.9 | 16.6 | 43.3 | 87.1 | 103.4 | 115.1 |
| 14.3 to 16.4 | 0.9 | 17.3 | 47.5 | 100.6 | 123.7 | 119.4 |
| 16.4 to 18.4 | 1.3 | 25.2 | 64.5 | 120.6 | 160.9 | 140.1 |
| 18.4 to 20.5 | 1.7 | 26.3 | 68.2 | 127.2 | 169.2 | 136.5 |
| 20.5 to 22.5 | 1.5 | 18.7 | 49.2 | 94.7 | 134.0 | 96.1 |
| 22.5 to 24.5 | 1.8 | 24.3 | 58.4 | 118.6 | 156.6 | 107.7 |
| 24.5 to 26.6 | 1.9 | 20.1 | 45.9 | 103.3 | 131.5 | 86.9 |
| 26.6 to 28.6 | 1.9 | 16.9 | 41.1 | 82.7 | 113.3 | 70.9 |
| 28.6 to 30.7 | 1.9 | 16.7 | 40.5 | 79.4 | 110.3 | 66.8 |
| 30.7 to 32.7 | 1.9 | 16.6 | 39.3 | 82.2 | 116.2 | 66.9 |
| 32.7 to 34.8 | 1.6 | 13.1 | 31.0 | 58.2 | 89.6 | 49.0 |
| 34.8 to 36.8 | 1.4 | 15.5 | 34.9 | 68.8 | 92.2 | 53.3 |
| 36.8 to 38.9 | 1.2 | 13.0 | 32.3 | 60.6 | 84.4 | 47.3 |
| 38.9 to 40.9 | 1.6 | 12.5 | 33.8 | 64.6 | 94.8 | 49.5 |
| 40.9 to 43.0 | 1.9 | 12.3 | 31.4 | 49.5 | 83.5 | 41.7 |
| 43.0 to 45.0 | 1.7 | 7.9 | 23.1 | 35.7 | 63.2 | 30.2 |
| 45.0 to 47.0 | 2.3 | 9.8 | 26.7 | 44.0 | 67.6 | 34.3 |
| 47.0 to 49.1 | 0.9 | 6.5 | 18.1 | 29.2 | 46.9 | 23.0 |
| 49.1 to 51.1 | 1.6 | 10.0 | 28.1 | 45.0 | 72.4 | 35.3 |
| 51.1 to 53.2 | 1.7 | 9.6 | 23.9 | 41.8 | 67.8 | 32.0 |
| 53.2 to 55.2 | 1.5 | 8.7 | 24.5 | 40.6 | 64.6 | 30.4 |
| 55.2 to 57.3 | 1.4 | 7.3 | 19.3 | 31.3 | 47.5 | 23.2 |
| 57.3 to 59.3 | 1.3 | 6.2 | 16.3 | 25.9 | 44.3 | 20.2 |
| 59.3 to 61.4 | 0.9 | 3.3 | 10.6 | 14.2 | 28.3 | 12.2 |
| 61.4 to 63.4 | 2.2 | 7.1 | 21.5 | 33.0 | 58.7 | 25.8 |
| 63.4 to 65.5 | 1.8 | 6.3 | 17.5 | 30.8 | 52.0 | 22.7 |
| 65.5 to 67.5 | 1.2 | 5.4 | 15.6 | 25.1 | 42.6 | 18.9 |
| 67.5 to 69.6 | 0.9 | 3.8 | 11.2 | 16.9 | 26.0 | 12.3 |
| 69.6 to 71.6 | 0.7 | 3.3 | 6.9 | 14.2 | 20.2 | 9.4 |
| 71.6 to 73.6 | 0.5 | 2.4 | 6.0 | 11.1 | 15.4 | 7.4 |
| 73.6 to 75.7 | 0.5 | 2.3 | 6.4 | 8.3 | 15.3 | 6.8 |
| 75.7 to 77.7 | 0.6 | 2.7 | 6.8 | 11.5 | 19.7 | 8.5 |
| 77.7 to 79.8 | 0.0 | 0.0 | 0.1 | 0.1 | 0.2 | 0.1 |

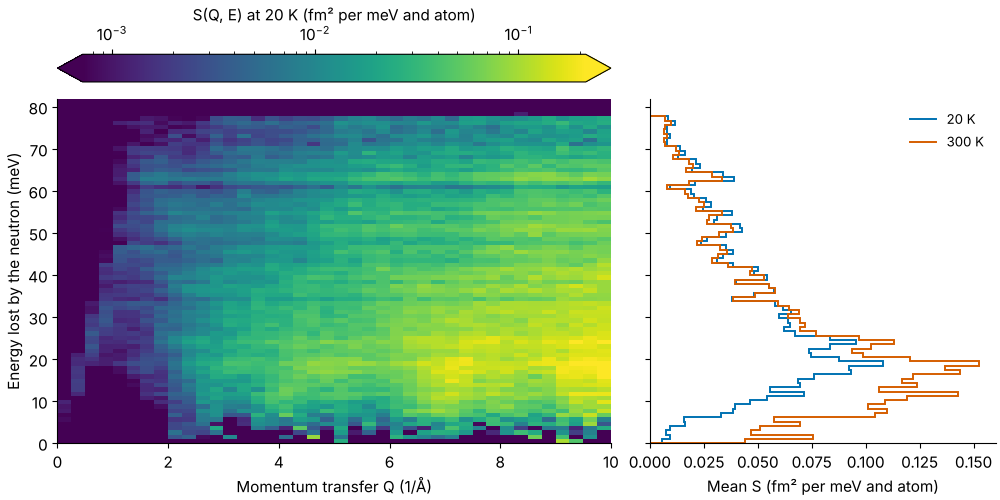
The coherent one-phonon scattering by a powder of F1 at 20 K (left, on a logarithmic scale), and its mean over Q from 2 to 10 1/Å at two temperatures (right). The speckle comes from sampling 100 vectors in each shell of Q.

These are the peaks of the mean spectrum at 20 K. A peak is a bin, 1.02 meV wide, that stands over three combined standard errors above the dip between it and any higher one. The search starts after the first bin that lies wholly above 0.1 THz, and at most the ten highest are listed.

| Energy (meV) | THz | S (fm² per meV and atom) | Standard error of S over ten batches of directions |
| --- | --- | --- | --- |
| 11.8 | 2.84 | 0.0715 | ±0.0024 |
| 18.9 | 4.58 | 0.1081 | ±0.0035 |
| 24.0 | 5.81 | 0.0955 | ±0.0022 |
| 36.3 | 8.78 | 0.0576 | ±0.0013 |
| 39.4 | 9.52 | 0.0544 | ±0.0013 |
| 45.5 | 11.01 | 0.0386 | ±0.0011 |
| 50.6 | 12.24 | 0.0425 | ±0.0011 |
| 54.7 | 13.23 | 0.0382 | ±0.0009 |
| 62.9 | 15.21 | 0.0390 | ±0.0009 |
| 66.0 | 15.95 | 0.0232 | ±0.0003 |

## Limits

The bars cover the sampling alone. Incoherent scattering, absorption, scattering by several phonons and the modes' widths are left out, as is which Q and E an instrument can reach. With the force constants interpolated between the supercell's own wave vectors, F1 has imaginary modes down to 0.39i THz, which are left out of any sum that meets them. At q = (1, 0, 0) in the conventional cell's reciprocal axes, interpolation gives 0.39i THz, and a supercell that holds that wave vector gives 0.66 THz. So that mode is an artefact of the interpolation. False softness tends to overstate the atoms' thermal motion, and makes other values that hang on the lowest modes less sure. No separate long-range electric term is added to the phonons, so the splitting of longitudinal from transverse optical modes is missing at Γ and rough near it.
